# Adsorption of small molecules: Y2Ti3Pb3H30, polymorph S15

The nominal charges in Y2Ti3Pb3H30 are Y +3, Ti +4, Pb +4 and H -1.

## Set-up

The slabs are cut from polymorph S15, as DFT relaxed it. Its indices are those of the surface energies.

The adsorption energy is E = E_both − E_slab − E_molecule, which is negative where the molecule binds. It bears on how the crystal takes to air, and on its use as a sensor or a catalyst.

The face is (001), on its best cut. It is the upper side of the (001) slab, whose other side differs and isn't searched. It is in a slab of 152 atoms whose surface cell is 6.58 by 6.74 Å at 90.0°, with one molecule in it. The sites are searched in PET-MAD, an open machine-learned potential trained on r²SCAN, with the D3 dispersion correction added. In each try the molecule is turned at random, lowered at a random place until it touches, and relaxed together with 16 of the slab's atoms. Those over 4 Å under the top are held. Water is also started split, as OH and H. A molecule counts as split if its own bonds have changed. After each try the molecule is taken away and the face relaxed again. If that lies over 0.05 eV under the clean face, the molecule has also set off a change of the face, and E_slab is the changed face's energy. A try doesn't count if it gains over 6 eV, if it only swaps an H with the slab, or if the molecule or a piece of it ends over 4.5 Å from the slab.

## The search

PET-MAD returned −644.3135 eV for the clean slab, and the following for the molecules alone.

| Molecule | Energy (eV) | Bonds (Å) |
| --- | --- | --- |
| H₂O | −15.3019 | O–H 0.96, O–H 0.96 |
| CO₂ | −24.7570 | C–O 1.16, C–O 1.16 |
| CO | −16.0395 | O–C 1.13 |
| NH₃ | −20.7768 | N–H 1.01, N–H 1.01, N–H 1.01 |

### H₂O

The contacts are the shortest distance from each of the molecule's elements to the slab, and name the molecule's atom first. The height is its mean above the face's outermost atom.

| Started | Ended | Energy (eV) | E_slab (eV) | Adsorption energy (eV) | Its bonds (Å) | Closest contacts (Å) | Height (Å) | Face's largest move (Å) | Counts |
| --- | --- | --- | --- | --- | --- | --- | --- | --- | --- |
| split | split | −659.7771 | −644.3135 | −0.162 | O–H 0.96 | H–H 0.74, O–H 0.96 | −2.31 | 2.93 | no: it only swapped an H with the slab |
| split | split | −659.7651 | −644.3135 | −0.150 | O–H 0.96 | H–H 0.74, O–H 0.97 | −1.93 | 2.62 | no: it only swapped an H with the slab |
| whole | whole | −659.7636 | −644.3135 | −0.148 | O–H 0.96, O–H 0.96 | H–H 2.36, O–H 2.62 | −2.84 | 3.38 | yes, though still falling |
| split | whole | −659.7485 | −644.3135 | −0.133 | O–H 0.96, O–H 0.96 | H–H 2.35, O–H 2.55 | −3.13 | 2.58 | yes |
| split | split | −659.7138 | −644.3135 | −0.098 | O–H 0.96 | H–H 0.75, O–H 0.96 | −0.45 | 2.39 | no: it only swapped an H with the slab |
| split | split | −659.7085 | −644.3135 | −0.093 | O–H 0.96 | H–H 0.74, O–H 0.96 | −2.96 | 2.24 | no: it only swapped an H with the slab |
| whole | whole | −659.6866 | −644.3135 | −0.071 | O–H 0.96, O–H 0.96 | H–H 2.31, O–H 2.47 | −2.37 | 2.23 | yes |
| whole | whole | −659.6857 | −644.3135 | −0.070 | O–H 0.96, O–H 0.96 | H–H 2.34, O–H 3.10 | 1.87 | 0.66 | yes |
| split | split | −659.6854 | −644.3135 | −0.070 | O–H 0.96 | H–H 0.74, O–H 0.96 | −1.56 | 2.59 | no: it only swapped an H with the slab |
| split | split | −659.6849 | −644.3135 | −0.069 | O–H 0.96 | H–H 0.74, O–H 0.96 | −0.88 | 2.47 | no: it only swapped an H with the slab |
| whole | whole | −659.6836 | −644.3135 | −0.068 | O–H 0.96, O–H 0.96 | H–H 2.48, O–H 3.06 | 1.74 | 0.77 | yes |
| whole | whole | −659.6778 | −644.3135 | −0.062 | O–H 0.96, O–H 0.96 | H–H 2.25, O–H 2.71 | 1.09 | 0.71 | yes |
| whole | whole | −659.6626 | −644.3135 | −0.047 | O–H 0.96, O–H 0.96 | H–H 2.31, O–H 2.98 | 2.14 | 0.68 | yes |
| whole | whole | −659.6543 | −644.3135 | −0.039 | O–H 0.96, O–H 0.96 | H–H 2.47, O–H 2.94 | 1.72 | 0.67 | yes |

### CO₂

| Started | Ended | Energy (eV) | E_slab (eV) | Adsorption energy (eV) | Its bonds (Å) | Closest contacts (Å) | Height (Å) | Face's largest move (Å) | Counts |
| --- | --- | --- | --- | --- | --- | --- | --- | --- | --- |
| whole | whole | −669.3103 | −644.3135 | −0.240 | C–O 1.16, C–O 1.16 | O–H 3.02, C–H 3.17 | 2.57 | 0.55 | yes |
| whole | whole | −669.3068 | −644.3135 | −0.236 | C–O 1.16, C–O 1.16 | O–H 2.82, C–H 3.04 | 2.12 | 0.44 | yes |
| whole | whole | −669.3064 | −644.3135 | −0.236 | C–O 1.16, C–O 1.16 | C–H 2.89, O–H 3.01 | 2.19 | 0.64 | yes |
| whole | whole | −669.2996 | −644.3135 | −0.229 | C–O 1.16, C–O 1.16 | O–H 2.91, C–H 2.98 | 2.11 | 0.78 | yes |
| whole | whole | −669.2930 | −644.3135 | −0.223 | C–O 1.16, C–O 1.16 | C–H 2.86, O–H 2.90 | 1.82 | 0.76 | yes |
| whole | whole | −669.2891 | −644.3135 | −0.219 | C–O 1.16, C–O 1.16 | C–H 2.82, O–H 2.94 | 2.06 | 0.62 | yes |
| whole | whole | −669.2659 | −644.3135 | −0.195 | C–O 1.16, C–O 1.16 | O–H 2.84, C–H 3.32 | 2.29 | 0.56 | yes |

### CO

| Started | Ended | Energy (eV) | E_slab (eV) | Adsorption energy (eV) | Its bonds (Å) | Closest contacts (Å) | Height (Å) | Face's largest move (Å) | Counts |
| --- | --- | --- | --- | --- | --- | --- | --- | --- | --- |
| whole | whole | −660.4538 | −644.3135 | −0.101 | O–C 1.13 | C–H 3.48, O–H 3.48 | 2.66 | 0.56 | yes |
| whole | whole | −660.4484 | −644.3135 | −0.095 | O–C 1.13 | C–H 3.42, O–H 3.47 | 2.61 | 0.52 | yes |
| whole | whole | −660.4317 | −644.3135 | −0.079 | O–C 1.13 | C–H 3.25, O–H 3.34 | 2.59 | 0.54 | yes |
| whole | whole | −660.4285 | −644.3135 | −0.076 | O–C 1.13 | C–H 3.59, O–H 4.19 | 3.20 | 0.60 | yes |
| whole | whole | −660.4274 | −644.3135 | −0.074 | O–C 1.13 | C–H 3.18, O–H 3.27 | 2.51 | 0.56 | yes |
| whole | whole | −660.4111 | −644.3135 | −0.058 | O–C 1.13 | C–H 3.10, O–H 3.53 | 2.47 | 0.63 | yes |
| whole | whole | −660.5313 | −644.4378 | −0.054 | O–C 1.13 | O–H 3.40, C–H 3.45 | −5.89 | 7.35 | yes, though still falling |

### NH₃

| Started | Ended | Energy (eV) | E_slab (eV) | Adsorption energy (eV) | Its bonds (Å) | Closest contacts (Å) | Height (Å) | Face's largest move (Å) | Counts |
| --- | --- | --- | --- | --- | --- | --- | --- | --- | --- |
| whole | whole | −665.1199 | −644.3135 | −0.030 | N–H 1.01, N–H 1.01, N–H 1.01 | H–H 2.32, N–H 2.59 | 1.72 | 1.01 | yes |
| whole | whole | −665.1021 | −644.3135 | −0.012 | N–H 1.01, N–H 1.01, N–H 1.01 | H–H 2.48, N–H 2.57 | 1.45 | 0.76 | yes |
| whole | whole | −665.0887 | −644.3135 | 0.002 | N–H 1.01, N–H 1.02, N–H 1.02 | H–H 2.52, N–H 2.66 | 2.20 | 0.53 | yes |
| whole | whole | −665.0777 | −644.3135 | 0.013 | N–H 1.02, N–H 1.02, N–H 1.02 | H–H 2.33, N–H 2.47 | −2.02 | 2.18 | yes |
| whole | whole | −665.0727 | −644.3135 | 0.018 | N–H 1.01, N–H 1.01, N–H 1.01 | H–H 2.46, N–H 2.67 | 1.95 | 0.61 | yes |
| whole | whole | −665.0595 | −644.3135 | 0.031 | N–H 1.01, N–H 1.01, N–H 1.01 | H–H 2.42, N–H 3.12 | 2.16 | 0.54 | yes |
| whole | whole | −665.0455 | −644.3135 | 0.045 | N–H 1.01, N–H 1.01, N–H 1.01 | H–H 2.51, N–H 2.87 | 1.99 | 0.67 | yes |

For the most strongly bound try, CO₂, E = −669.3103 − (−644.3135) − (−24.7570) = −0.240 eV. The whole search took 17 minutes on a machine with 60 CPU cores.

## Result

| Molecule | PET-MAD (eV) | Closest contacts (Å) |
| --- | --- | --- |
| CO₂ | −0.24 | O–H 3.02, C–H 3.17 |
| H₂O | −0.15 or lower | H–H 2.36, O–H 2.62 |
| CO | −0.10 | C–H 3.48, O–H 3.48 |
| NH₃ | −0.03 | H–H 2.32, N–H 2.59 |

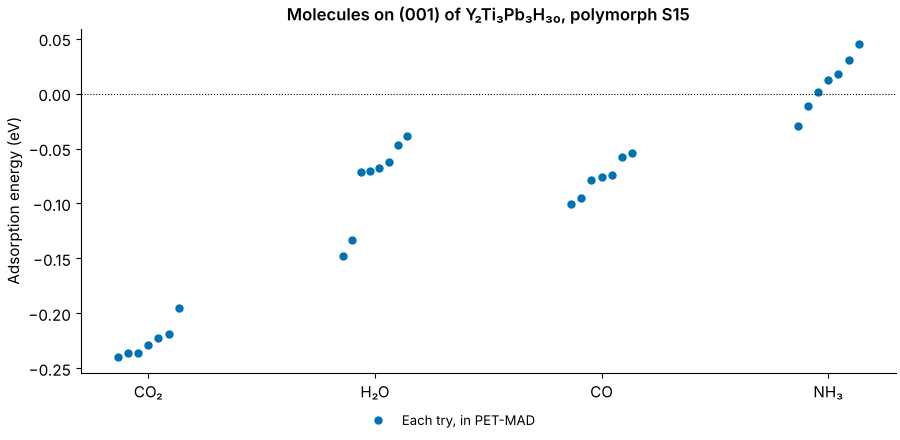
The adsorption energy at the end of each try that counts. Below zero the molecule is bound.

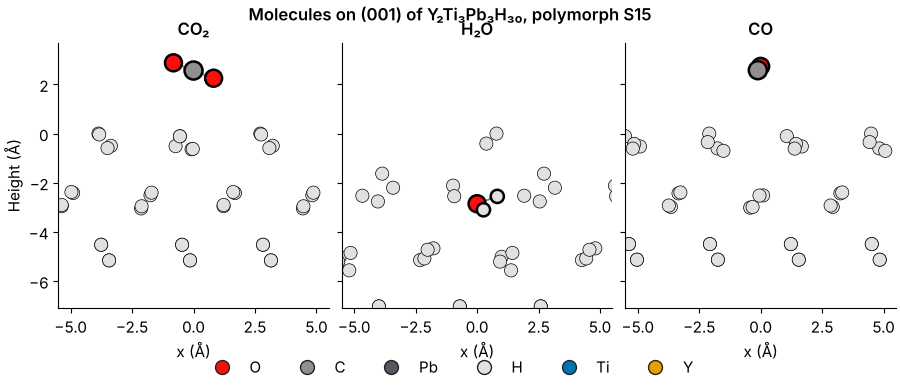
The geometries of the most strongly bound molecules in PET-MAD, seen along y, with a slice of the slab 7.2 Å deep. The molecule's atoms have heavy outlines and are drawn in front, and heights are from the face's outermost atom, which can lie outside the slice.

## Limits

These are static energies at 0 K for one molecule in each cell, with no zero-point energy or entropy. No barrier to splitting was calculated, and a search from random starts can miss the lowest site. Molecules with a spin, such as O₂, were left out, as PET-MAD has none. CO₂ was only started straight, and its lowest try stayed nearly so. Bent and bonded to the face, it might bind far more strongly. The lowest try of H₂O hadn't finished relaxing, so its energy is an upper bound in PET-MAD. Under H₂O an atom of the face moves 3.4 Å. Under NH₃ an atom of the face moves 1.0 Å. Spin–orbit coupling is left out, though it is strong in Pb. No try has a value in DFT, so these have no error bar.

## Warnings and later runs

These are from the report's output for this calculation, and apply here too.

PET-MAD usually overbinds CO₂. On other faces, DFT bound it more weakly in 95% of 257 checks, by a median of 0.15 eV, or 28%.
